# Thermal conductivity of the lattice: Ba4SnW3O14, polymorph S1

The DFT runs are in VASP (r²SCAN+rVV10).

The nominal charges in Ba4SnW3O14 are Ba +2, Sn +2, W +6 and O -2.

The phonons here are calculated in the learned interatomic potential that was used for the structure search.

Phonons carry heat in two ways. Each mode travels as a particle until it is scattered, which gives κ = Σ c·v·v·τ/V from its heat capacity c, group velocity v and lifetime τ. Where branches lie closer together than their widths, heat also passes between them like a wave. That second part, the coherence, comes from the terms of the Green–Kubo formula that join two different branches at one wave vector, each weighted by a Lorentzian of their difference in frequency with the sum of their widths. It is negligible in simple crystals, but its share grows with temperature, and it can dominate in large or soft cells. Both need the modes' widths, and so the cubic part of the energy.

## Polymorph S1

The structure (22 atoms in the primitive cell) is at rest in the potential, and its harmonic constants come from a supercell of 2728 atoms.

### How anharmonic it is

Six supercells were drawn at each temperature from the harmonic phonons' own distribution of displacements, with zero-point motion and without modes under 0.3 THz. The measure is the rms of the force that the harmonic constants miss, over the rms of the whole force. The test's supercell is smaller than the phonons', and has harmonic constants of its own. Perturbation theory is taken here to be rough where that passes 0.4.

| T (K) | All atoms | O | Sn | Ba | W |
| --- | --- | --- | --- | --- | --- |
| 100 | 0.162 | 0.150 | 0.238 | 0.168 | 0.177 |
| 300 | 0.215 | 0.207 | 0.304 | 0.266 | 0.213 |
| 600 | 0.310 | 0.316 | 0.354 | 0.390 | 0.276 |

### Third-order force constants

Each atom of the primitive cell was moved by ±0.03 Å along each axis, together with each atom within 5.42 Å of it, in a supercell of 132 atoms. That took 36,072 supercells. From the force F on a third atom, Φ = −[F(+,+) − F(+,−) − F(−,+) + F(−,−)]/(4h²), where h is the step. The constants were kept for the 22,468 ordered sets of three atoms, the first in the primitive cell, that all lie within that range of one another. They should not depend on the order of the three, and averaging over the orders changed them by 0.37%. They should also sum to zero over any one atom, since moving the whole crystal costs nothing. The cut-off breaks that rule slightly, and restoring it changed them by 1.24%.

### Widths

A mode decays into two others, or merges with one, at a rate given by the golden rule, and its width is that rate over 2π. The sum runs over a mesh of 336 wave vectors, of which 108 are distinct, with tetrahedra for the conservation of energy. Natural isotopes add a width that doesn't depend on temperature. Widths here are full widths in THz, and a lifetime is τ = 1/(2π × width). These are the optical modes at Γ. The rule fails for a mode that is wider than its frequency, and overstates the isotopes' width in a flat branch. No separate long-range electric term is added to the phonons, so the splitting of longitudinal from transverse optical modes is missing at Γ and rough near it.

| Mode | THz | Width at 100 K | 300 K | 600 K | From isotopes | Lifetime at 300 K (ps) |
| --- | --- | --- | --- | --- | --- | --- |
| 4 | 1.52 | 0.0304 | 0.1088 | 0.2233 | 0.0001 | 1.46 |
| 5 | 1.73 | 0.0143 | 0.0536 | 0.1106 | 0.0001 | 2.97 |
| 6 | 1.79 | 0.0205 | 0.0746 | 0.1533 | 0.0001 | 2.13 |
| 7 | 1.99 | 0.0166 | 0.0611 | 0.1257 | 0.0002 | 2.60 |
| 8 | 2.09 | 0.0265 | 0.0989 | 0.2036 | 0.0001 | 1.61 |
| 9 | 2.36 | 0.0159 | 0.0622 | 0.1304 | 0.0003 | 2.55 |
| 10 | 2.41 | 0.0234 | 0.0864 | 0.1774 | 0.0002 | 1.84 |
| 11 | 2.55 | 0.0207 | 0.0764 | 0.1574 | 0.0006 | 2.07 |
| 12 | 2.70 | 0.0170 | 0.0651 | 0.1353 | 0.0003 | 2.43 |
| 13 | 3.10 | 0.0443 | 0.1567 | 0.3209 | 0.0002 | 1.01 |
| 14 | 3.14 | 0.0165 | 0.0647 | 0.1349 | 0.0008 | 2.43 |
| 15 | 3.21 | 0.0303 | 0.1060 | 0.2171 | 0.0005 | 1.50 |
| 16 | 3.28 | 0.0506 | 0.1841 | 0.3796 | 0.0003 | 0.863 |
| 17 | 3.60 | 0.0506 | 0.1725 | 0.3524 | 0.0003 | 0.921 |
| 18 | 3.82 | 0.0393 | 0.1343 | 0.2741 | 0.0004 | 1.18 |
| 19 | 4.18 | 0.0647 | 0.2226 | 0.4578 | 0.0005 | 0.713 |
| 20 | 4.31 | 0.0521 | 0.1749 | 0.3564 | 0.0004 | 0.908 |
| 21 | 4.49 | 0.0221 | 0.0738 | 0.1508 | 0.0019 | 2.10 |
| 22 | 4.80 | 0.0712 | 0.2397 | 0.4900 | 0.0001 | 0.664 |
| 23 | 5.08 | 0.0507 | 0.1652 | 0.3406 | 0.0010 | 0.958 |
| 24 | 5.10 | 0.0519 | 0.1719 | 0.3521 | 0.0018 | 0.916 |
| 25 | 5.39 | 0.0907 | 0.2841 | 0.5789 | 0.0006 | 0.559 |
| 26 | 5.41 | 0.0622 | 0.2030 | 0.4162 | 0.0024 | 0.775 |
| 27 | 5.63 | 0.0616 | 0.2067 | 0.4254 | 0.0013 | 0.765 |
| 28 | 6.10 | 0.1094 | 0.3514 | 0.7150 | 0.0002 | 0.453 |
| 29 | 6.33 | 0.0881 | 0.2778 | 0.5645 | 0.0003 | 0.572 |
| 30 | 6.66 | 0.1353 | 0.4151 | 0.8411 | 0.0007 | 0.383 |
| 31 | 7.05 | 0.0988 | 0.3131 | 0.6413 | 0.0004 | 0.508 |
| 32 | 7.27 | 0.1178 | 0.3955 | 0.8258 | 0.0001 | 0.402 |
| 33 | 7.85 | 0.1109 | 0.3259 | 0.6615 | 0.0008 | 0.487 |
| 34 | 8.05 | 0.1195 | 0.3563 | 0.7214 | 0.0003 | 0.446 |
| 35 | 8.08 | 0.1003 | 0.3056 | 0.6222 | 0.0005 | 0.520 |
| 36 | 8.70 | 0.1404 | 0.4009 | 0.8101 | 0.0004 | 0.397 |
| 37 | 8.93 | 0.0955 | 0.2735 | 0.5525 | 0.0004 | 0.581 |
| 38 | 9.38 | 0.0827 | 0.2643 | 0.5467 | 0.0007 | 0.601 |
| 39 | 9.61 | 0.0804 | 0.2329 | 0.4740 | 0.0005 | 0.682 |
| 40 | 9.70 | 0.1197 | 0.3231 | 0.6472 | 0.0010 | 0.491 |
| 41 | 10.14 | 0.0927 | 0.2577 | 0.5225 | 0.0007 | 0.616 |
| 42 | 10.55 | 0.0721 | 0.2084 | 0.4295 | 0.0008 | 0.761 |
| 43 | 10.68 | 0.1023 | 0.2735 | 0.5519 | 0.0011 | 0.580 |
| 44 | 10.94 | 0.0712 | 0.1920 | 0.3880 | 0.0009 | 0.825 |
| 45 | 11.29 | 0.0597 | 0.1554 | 0.3133 | 0.0037 | 1.00 |
| 46 | 11.65 | 0.0913 | 0.2298 | 0.4616 | 0.0048 | 0.678 |
| 47 | 11.81 | 0.0780 | 0.2021 | 0.4079 | 0.0007 | 0.785 |
| 48 | 12.31 | 0.0857 | 0.2090 | 0.4177 | 0.0011 | 0.757 |
| 49 | 12.60 | 0.1058 | 0.2478 | 0.4866 | 0.0046 | 0.631 |
| 50 | 13.28 | 0.0999 | 0.2458 | 0.4941 | 0.0002 | 0.647 |
| 51 | 13.37 | 0.1087 | 0.2783 | 0.5633 | 0.0029 | 0.566 |
| 52 | 14.17 | 0.1170 | 0.2725 | 0.5368 | 0.0016 | 0.581 |
| 53 | 15.64 | 0.1875 | 0.4747 | 0.9542 | 0.0005 | 0.335 |
| 54 | 15.87 | 0.2829 | 0.7010 | 1.4056 | 0.0042 | 0.226 |
| 55 | 18.40 | 0.3118 | 0.7145 | 1.3867 | 0.0002 | 0.223 |
| 56 | 19.37 | 0.1268 | 0.3160 | 0.6419 | 0.0040 | 0.497 |
| 57 | 19.99 | 0.1643 | 0.3398 | 0.6540 | 0.0004 | 0.468 |
| 58 | 21.41 | 0.1424 | 0.2837 | 0.5337 | 0.0052 | 0.551 |
| 59 | 21.62 | 0.1646 | 0.4033 | 0.7958 | 0.0022 | 0.392 |
| 60 | 21.81 | 0.3388 | 0.6424 | 1.1936 | 0.0070 | 0.245 |
| 61 | 22.59 | 0.1204 | 0.2321 | 0.4325 | 0.0064 | 0.667 |
| 62 | 23.03 | 0.1569 | 0.2547 | 0.4530 | 0.0105 | 0.600 |
| 63 | 23.34 | 0.1728 | 0.3245 | 0.5986 | 0.0100 | 0.476 |
| 64 | 25.70 | 0.1586 | 0.2612 | 0.4601 | 0.0008 | 0.607 |
| 65 | 26.92 | 0.1782 | 0.2850 | 0.4944 | 0.0004 | 0.558 |
| 66 | 26.95 | 0.0946 | 0.1557 | 0.2724 | 0.0033 | 1.00 |

Over the whole mesh at 300 K, with the branches numbered by frequency and the means weighted by heat capacity:

| Branch | Mean THz | Heat capacity (kJ/(m³ K)) | Mean speed (km/s) | Mean width (THz) | Particle conductivity (mW/(m K)) |
| --- | --- | --- | --- | --- | --- |
| 1 | 1.20 | 41.2 | 1.639 | 0.0566 | 226.7 |
| 2 | 1.46 | 41.2 | 1.607 | 0.0542 | 232.3 |
| 3 | 1.71 | 41.1 | 1.175 | 0.0638 | 151.3 |
| 4 | 1.88 | 41.2 | 0.932 | 0.0635 | 40.4 |
| 5 | 2.03 | 41.1 | 0.780 | 0.0617 | 26.9 |
| 6 | 2.16 | 41.1 | 0.752 | 0.0632 | 24.9 |
| 7 | 2.28 | 41.0 | 0.772 | 0.0658 | 23.7 |
| 8 | 2.41 | 41.0 | 0.706 | 0.0684 | 20.5 |
| 9 | 2.54 | 40.9 | 0.543 | 0.0691 | 12.5 |
| 10 | 2.66 | 40.9 | 0.511 | 0.0760 | 9.8 |
| 11 | 2.76 | 40.8 | 0.584 | 0.0838 | 12.5 |
| 12 | 2.90 | 40.8 | 0.547 | 0.0854 | 11.6 |
| 13 | 3.10 | 40.7 | 0.501 | 0.1150 | 6.1 |
| 14 | 3.23 | 40.6 | 0.483 | 0.1086 | 5.6 |
| 15 | 3.36 | 40.5 | 0.439 | 0.1183 | 4.7 |
| 16 | 3.48 | 40.4 | 0.467 | 0.1265 | 5.1 |
| 17 | 3.63 | 40.4 | 0.401 | 0.1389 | 3.4 |
| 18 | 3.81 | 40.2 | 0.552 | 0.1460 | 5.6 |
| 19 | 4.03 | 40.1 | 0.726 | 0.1727 | 8.7 |
| 20 | 4.21 | 40.0 | 0.604 | 0.1746 | 6.1 |
| 21 | 4.44 | 39.8 | 0.480 | 0.1857 | 3.2 |
| 22 | 4.61 | 39.7 | 0.457 | 0.2145 | 2.6 |
| 23 | 4.80 | 39.5 | 0.558 | 0.1979 | 3.8 |
| 24 | 5.01 | 39.4 | 0.458 | 0.2198 | 2.7 |
| 25 | 5.20 | 39.2 | 0.470 | 0.2481 | 2.3 |
| 26 | 5.41 | 39.0 | 0.449 | 0.2202 | 2.2 |
| 27 | 5.64 | 38.8 | 0.680 | 0.2490 | 4.7 |
| 28 | 5.97 | 38.5 | 0.679 | 0.2789 | 4.0 |
| 29 | 6.33 | 38.1 | 0.564 | 0.3135 | 2.5 |
| 30 | 6.73 | 37.7 | 0.605 | 0.3415 | 2.7 |
| 31 | 7.13 | 37.3 | 0.523 | 0.2776 | 2.5 |
| 32 | 7.53 | 36.8 | 0.745 | 0.2931 | 4.5 |
| 33 | 7.80 | 36.5 | 0.781 | 0.3366 | 4.5 |
| 34 | 8.07 | 36.2 | 0.959 | 0.3178 | 7.0 |
| 35 | 8.33 | 35.9 | 0.925 | 0.3233 | 6.3 |
| 36 | 8.61 | 35.5 | 0.940 | 0.3181 | 6.6 |
| 37 | 9.07 | 34.9 | 0.686 | 0.2961 | 3.7 |
| 38 | 9.31 | 34.6 | 0.725 | 0.2625 | 4.8 |
| 39 | 9.64 | 34.2 | 0.754 | 0.2810 | 4.5 |
| 40 | 9.89 | 33.8 | 0.624 | 0.2831 | 3.3 |
| 41 | 10.28 | 33.3 | 0.718 | 0.2744 | 4.5 |
| 42 | 10.62 | 32.8 | 0.689 | 0.2615 | 4.0 |
| 43 | 10.97 | 32.3 | 0.716 | 0.2094 | 5.1 |
| 44 | 11.31 | 31.8 | 0.582 | 0.2010 | 4.2 |
| 45 | 11.65 | 31.3 | 0.566 | 0.2263 | 3.7 |
| 46 | 11.91 | 30.9 | 0.468 | 0.2192 | 2.2 |
| 47 | 12.19 | 30.5 | 0.618 | 0.2162 | 4.9 |
| 48 | 12.42 | 30.2 | 0.485 | 0.2230 | 2.2 |
| 49 | 12.60 | 29.9 | 0.330 | 0.2133 | 1.0 |
| 50 | 12.91 | 29.4 | 0.708 | 0.2424 | 3.8 |
| 51 | 13.40 | 28.7 | 0.629 | 0.2759 | 3.0 |
| 52 | 14.01 | 27.8 | 0.542 | 0.2571 | 2.0 |
| 53 | 15.82 | 25.0 | 0.550 | 0.4937 | 1.0 |
| 54 | 16.32 | 24.2 | 0.907 | 0.6093 | 2.7 |
| 55 | 18.97 | 20.3 | 1.431 | 0.6023 | 4.9 |
| 56 | 19.54 | 19.5 | 0.599 | 0.3450 | 1.4 |
| 57 | 20.56 | 18.0 | 1.762 | 0.6616 | 6.1 |
| 58 | 21.45 | 16.9 | 0.747 | 0.4844 | 1.4 |
| 59 | 21.84 | 16.4 | 0.674 | 0.4650 | 1.2 |
| 60 | 22.40 | 15.7 | 1.109 | 0.2794 | 5.0 |
| 61 | 23.00 | 14.9 | 0.643 | 0.2583 | 2.5 |
| 62 | 23.44 | 14.4 | 0.568 | 0.3029 | 1.2 |
| 63 | 24.03 | 13.7 | 1.547 | 0.3423 | 10.9 |
| 64 | 26.05 | 11.5 | 0.759 | 0.2686 | 1.8 |
| 65 | 26.63 | 10.9 | 0.676 | 0.2257 | 1.4 |
| 66 | 27.09 | 10.5 | 0.436 | 0.2931 | 0.5 |

The heat capacity comes to 2.16 MJ/(m³ K), and the last column to 1.000 W/(m K). The mean mode moves at 0.70 km/s and has a width of 0.22 THz, against a mean spacing between branches of 27.28/66 = 0.41 THz. Weighted by the particle conductivity, the median speed is 1.93 km/s, the median lifetime 3.4 ps and the median mean free path 6.7 nm.

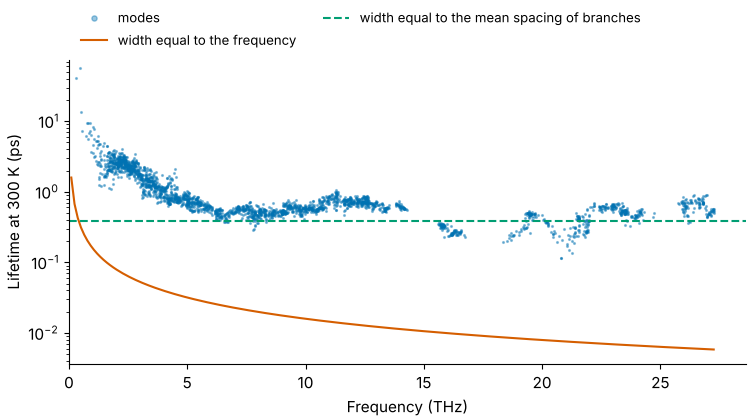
The lifetimes at 300 K of 2,500 modes of S1, picked at random from the mesh's distinct wave vectors. Modes below the dashed line overlap their neighbours, as do some above it where branches crowd. Below the solid line a mode would hardly oscillate, and none of those drawn lies there.

### The conductivity

Conductivities are in W/(m K). x, y and z are the Cartesian axes in which the conventional cell's unit vectors are a = (1.000, 0.000, 0.000), b = (0.000, 1.000, 0.000), c = (−0.306, 0.000, 0.952).

| T (K) | xx | yy | zz | yz | xz | xy | Mean as particles | Mean between branches | Mean in total | Width ÷ frequency, capped at 100%, mean by heat capacity |
| --- | --- | --- | --- | --- | --- | --- | --- | --- | --- | --- |
| 50 | 5.578 | 9.896 | 6.334 | 0.000 | −0.189 | 0.000 | 7.235 | 0.034 | 7.269 | 0.4% |
| 100 | 2.516 | 4.262 | 2.528 | 0.000 | −0.089 | 0.000 | 2.974 | 0.128 | 3.102 | 1.1% |
| 150 | 1.794 | 2.971 | 1.693 | 0.000 | −0.059 | 0.000 | 1.933 | 0.219 | 2.153 | 1.7% |
| 200 | 1.493 | 2.425 | 1.348 | 0.000 | −0.044 | 0.000 | 1.459 | 0.297 | 1.755 | 2.2% |
| 300 | 1.243 | 1.941 | 1.054 | 0.000 | −0.029 | 0.000 | 1.000 | 0.413 | 1.412 | 3.3% |
| 400 | 1.135 | 1.715 | 0.928 | 0.000 | −0.022 | 0.000 | 0.767 | 0.492 | 1.259 | 4.3% |
| 500 | 1.074 | 1.581 | 0.860 | 0.000 | −0.017 | 0.000 | 0.623 | 0.549 | 1.172 | 5.3% |
| 600 | 1.034 | 1.490 | 0.820 | 0.000 | −0.013 | 0.000 | 0.524 | 0.591 | 1.115 | 6.3% |
| 750 | 0.995 | 1.397 | 0.787 | 0.000 | −0.010 | 0.000 | 0.423 | 0.636 | 1.060 | 7.8% |
| 900 | 0.970 | 1.332 | 0.770 | 0.000 | −0.007 | 0.000 | 0.355 | 0.669 | 1.024 | 9.3% |

At 300 K the principal values are 1.05, 1.25 and 1.94, and the terms between branches give 29% of the mean. From 300 to 600 K the mean goes as T to the power −0.34, where particles with a classical heat capacity would give −1. The value at 50 K hangs on few modes, and is the least sure.

With the heat capacity C, the mean conductivity gives the diffusivity κ/C, which sets how fast a change of temperature spreads, and the effusivity √(κC), which sets how much heat a surface takes up.

| T (K) | κ (W/(m K)) | C (MJ/(m³ K)) | Diffusivity (mm²/s) | Effusivity (W √s/(m² K)) |
| --- | --- | --- | --- | --- |
| 100 | 3.10 | 1.14 | 2.73 | 1880 |
| 300 | 1.41 | 2.16 | 0.653 | 1750 |
| 600 | 1.11 | 2.55 | 0.438 | 1680 |

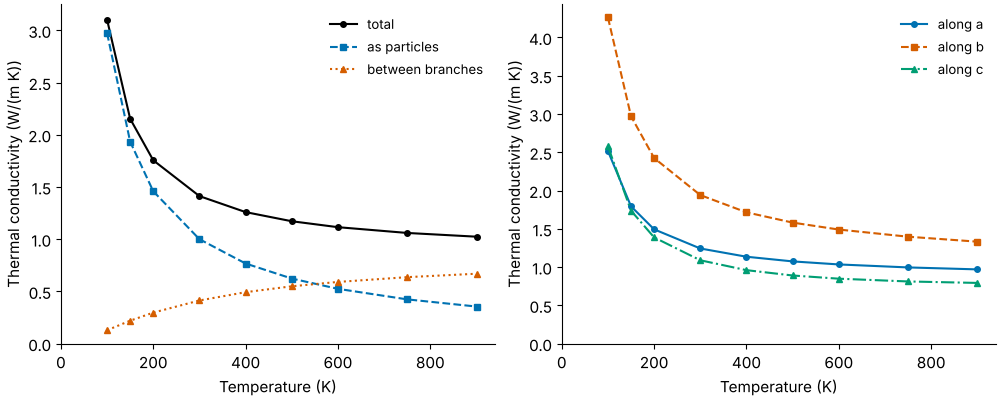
The lattice's thermal conductivity of S1, from the first run (on a mesh, with Lorentzian lines), as the mean over directions with its two parts (left), and in total along the conventional cell's axes (right).

### Which phonons carry it

| Frequency (THz) | Particle conductivity at 300 K (mW/(m K)) |
| --- | --- |
| 0.00 to 1.36 | 488.2 |
| 1.36 to 2.73 | 281.2 |
| 2.73 to 4.09 | 61.9 |
| 4.09 to 5.45 | 23.4 |
| 5.45 to 6.82 | 13.5 |
| 6.82 to 8.18 | 18.0 |
| 8.18 to 9.54 | 23.7 |
| 9.54 to 10.91 | 17.0 |
| 10.91 to 12.27 | 18.1 |
| 12.27 to 13.64 | 10.6 |
| 13.64 to 15.00 | 2.1 |
| 15.00 to 16.36 | 2.5 |
| 16.36 to 17.73 | 1.1 |
| 17.73 to 19.09 | 3.1 |
| 19.09 to 20.45 | 5.6 |
| 20.45 to 21.82 | 5.7 |
| 21.82 to 23.18 | 8.0 |
| 23.18 to 24.54 | 11.2 |
| 24.54 to 25.91 | 1.5 |
| 25.91 to 27.27 | 3.1 |

| Mean free path up to (nm) | Share of the particle conductivity |
| --- | --- |
| 0.24 | 0.7% |
| 0.48 | 5.8% |
| 0.96 | 16.3% |
| 1.9 | 25.5% |
| 3.9 | 39.1% |
| 7.7 | 53.4% |
| 15 | 67.1% |
| 31 | 83.6% |
| 62 | 92.2% |

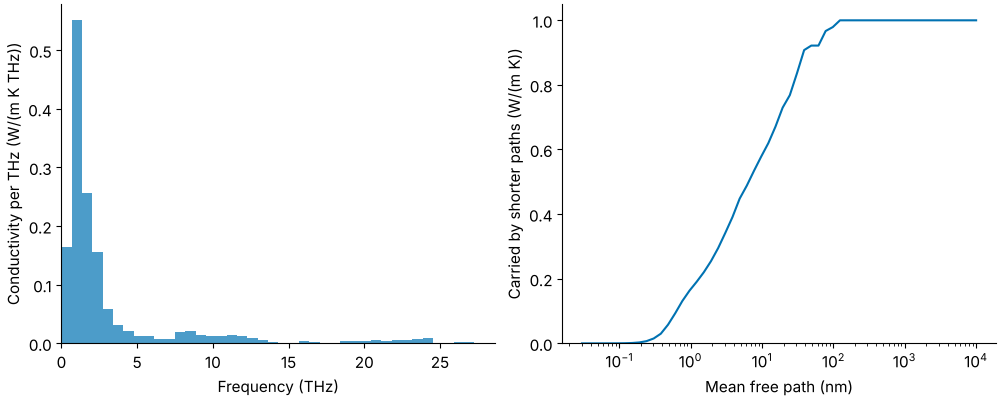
Which phonons of S1 carry the particle part of the conductivity at 300 K, by frequency (left) and accumulated over mean free path (right). Half of it comes from under 1.4 THz, and half from paths shorter than 6.7 nm.

Walls a distance L apart add a rate of about v/L to each mode. This is the mean conductivity with them, taking the terms between branches as unchanged, beside that of an isotopically pure crystal.

| T (K) | Large crystal | L = 10 nm | L = 30 nm | L = 100 nm | L = 1,000 nm | No isotopes |
| --- | --- | --- | --- | --- | --- | --- |
| 100 | 3.10 | 1.04 | 1.59 | 2.22 | 2.93 | 3.12 |
| 300 | 1.41 | 0.991 | 1.16 | 1.30 | 1.40 | 1.41 |
| 600 | 1.11 | 0.962 | 1.03 | 1.08 | 1.11 | 1.12 |

### Convergence

At 300 K, as means over directions in W/(m K):

| Run | Wave vectors | Range of the constants (Å) | As particles | Between branches | Total |
| --- | --- | --- | --- | --- | --- |
| Main | 336 | 5.42 | 1.000 | 0.413 | 1.412 |
| Coarser mesh | 120 | 5.42 | 0.910 | 0.410 | 1.319 |
| Coarser mesh and shorter range | 120 | 4.44 | 0.855 | 0.414 | 1.268 |

The bar below also uses the test against r²SCAN+rVV10 that was made for the thermal expansion, in which the potential's harmonic forces were 0.99 times DFT's, and its anharmonic ones 0.97 times.

The runs' differences give an error bar on the mean at 300 K. Where the finer mesh gives more, what a mesh misses is taken to go as its spacing. The particle part goes as the harmonic constants to the power 3.5, over the square of the cubic ones, and the coherence roughly as the root of the harmonic ones. Scaling each set to match DFT's forces gives the last two rows.

| Source | Arithmetic | Change (W/(m K)) |
| --- | --- | --- |
| Mesh, carried on to an endless one | (1.412 − 1.319)/(∛(336/120) − 1) | 0.227 |
| Range of the constants | 1.268 − 1.319 | −0.051 |
| The potential against DFT, in the particle part | 1.000 × (0.97²/0.99^3.5 − 1) | −0.025 |
| The potential against DFT, in the coherence | 0.413 × (1/√0.99 − 1) | 0.002 |

The root of the sum of their squares is 0.234 W/(m K).

A finite mesh misses the longest sound waves, and relaxation times treat collisions that keep the crystal momentum as if they resisted the flow. Both tend to make the value too low, and leaving out four-phonon scattering and defects makes it too high.

## The polymorph's values

At 300 K the mean is 1.41 ± 0.23 W/(m K). That bar is the mean's alone, and covers the mesh and the range of the third-order constants, and the potential's difference from DFT. It doesn't cover the harmonic supercell's size, four-phonon scattering, the shift of frequencies with temperature or defects, which may matter more.

At 300 K S1 conducts 1.24, 1.94 and 1.09 W/(m K) along its conventional axes a, b and c. Half of its particle part comes from mean free paths under 6.7 nm, and grains of 30 nm would bring the mean down to 1.16 W/(m K).

No separate long-range electric term is added to the phonons, so the splitting of longitudinal from transverse optical modes is missing at Γ and rough near it. The values are for a perfect crystal, and assume that the phase survives at each temperature.


